# Growing a film: the amorphous limit and substrates: Mg2SbP3O12, polymorph F1

The nominal charges in Mg2SbP3O12 are Mg +2, Sb +5, P +5 and O -2.

Five copies of S1, of 108 atoms each, were melted in the learned potential at 4000 K, which is superheated and no melting point, and held there for 8 ps. Each liquid was relaxed as it stood, and also cooled from 3000 to 800 K at 68.8 K/ps and then relaxed.

To melt it, the crystal was expanded and heated in steps. The slowest element's mean square displacement in each step, as the median of the five, and then in each held liquid over its second half:
```
1200 K  0.20 Å²
1600 K  0.33 Å²
2000 K  0.41 Å²
2500 K  1.00 Å²
3200 K  2.46 Å²
4000 K  10.70 Å²
in the liquids: 25.1 17.3 19.2 22.6 30.3 Å²
```

Energies in meV/atom at 0 K. Strongest Bragg peak (S1 has 0.96; above 0.5 not counted as a glass). Share of the nominal anions bonded to another one.
```
melt  quench   E - E(S1)  V/V(S1)  Bragg peak  paired anions
   1  at once     +193.1     1.19        0.16           0.03
   2  at once     +234.1     1.26        0.10           0.08
   3  at once     +236.7     1.27        0.14           0.08
   4  at once     +236.2     1.25        0.17           0.08
   5  at once     +168.9     1.20        0.14           0.06
   1  cooled      +125.0     1.28        0.12           0.06
   2  cooled      +141.4     1.32        0.16           0.06
   3  cooled      +175.0     1.40        0.14           0.08
   4  cooled      +128.9     1.29        0.16           0.06
   5  cooled      +160.3     1.30        0.14           0.08
at once: 5 glasses, lowest +168.9, mean +213.8, standard deviation 31.2
cooled: 5 glasses, lowest +125.0, mean +146.1, standard deviation 21.2
```

The samples are small and were cooled in picoseconds, so a real amorphous film would lie lower, and the limit is an upper bound. The standard deviation is between melts, and leaves out the error of the potential. Only lattices were compared, with nothing calculated of the interface or of reactions at it. Matches in large cells often arise by chance. The glasses have more bonds between anions than the crystal, so they aren't quite the same compound in another arrangement.

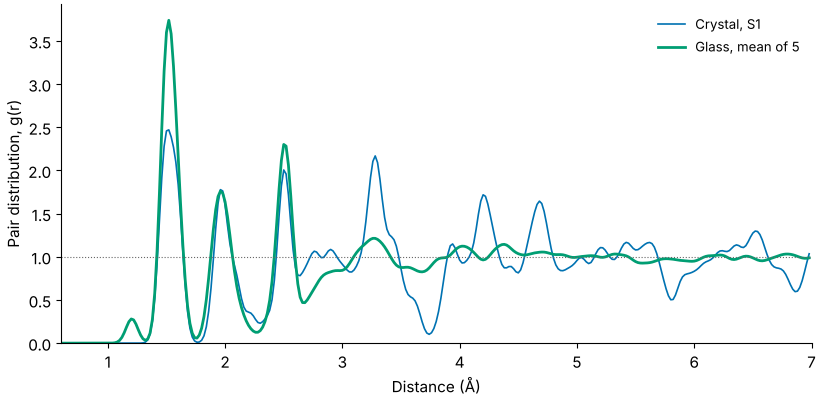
The pair distribution of all atoms in S1 and in the cooled glasses, broadened by 0.05 Å.

Each close polymorph's matches follow. Planes are indexed in the conventional cell on the first line, and a positive strain stretches the film.

```
F1: P-1, a b c 7.808 7.909 8.305, angles 114.5 90.9 118.5, from DFT, at this ordering's positions with shared sites taken as one
substrate  face        film plane  cells, film:substrate  area (Å²)  film's strains (%)
GaP        (0 0 1)     (0 1 -1)                      1:4       59.2  -1.48 -2.15
Si         (0 0 1)     (0 1 -1)                      1:4       59.1  -1.57 -2.23
GaAs       (1 1 1)     (0 0 1)                       1:4       55.3  +2.61 -0.69
CdTe       (1 1 1)     (0 0 1)                       1:3       55.3  +2.61 -0.69
CaF2       (0 0 1)     (0 1 -1)                      1:4       58.6  -1.96 -2.63
MgO        (1 1 1)     (0 0 1)                       1:7       53.1  +0.59 -2.64
substrates that match: 12 of 29, the first 6 shown
```

```
S3: C2/c, a b c 9.659 16.101 6.162, angles 90.0 114.0 90.0, from DFT
substrate  face        film plane  cells, film:substrate  area (Å²)  film's strains (%)
Al2O3      (0 0 0 1)   (0 0 1)                       1:4       78.1  +2.18 -1.65
SrTiO3     (1 1 1)     (0 0 1)                       1:3       78.9  +2.68 -1.17
Pt         (1 1 1)     (0 2 1)                      1:14       93.6  -0.13 -1.27
MgO        (0 0 1)     (0 1 0)                      2:12      105.2  -0.89 -2.43
Cu         (1 1 1)     (0 1 0)                      2:20      109.8  +2.62 -1.62
CdTe       (1 1 1)     (1 1 0)                       2:6      110.6  -0.03 -2.25
substrates that match: 7 of 29, the first 6 shown
```

```
S2: P1, a b c 4.897 8.330 11.933, angles 82.9 89.9 90.0, from DFT
substrate  face        film plane  cells, film:substrate  area (Å²)  film's strains (%)
Pt         (1 1 1)     (0 0 1)                       1:6       40.1  +0.04 -1.74
Au         (1 1 1)     (0 1 0)                       1:8       58.3  +2.63 -2.75
ZnO        (0 0 0 1)   (0 0 1)                       2:9       81.4  +0.76 -1.03
KTaO3      (1 1 1)     (0 0 1)                       2:3       82.4  +1.40 -0.40
SrTiO3     (1 1 1)     (0 0 1)                       2:3       78.9  -0.76 -2.53
MgAl2O4    (1 1 1)     (0 0 1)                       2:3       84.5  +2.68 +0.85
substrates that match: 6 of 29
```

```
S4: P1, a b c 4.900 8.387 12.488, angles 103.0 101.2 90.0, from DFT
substrate  face        film plane  cells, film:substrate  area (Å²)  film's strains (%)
Pt         (1 1 1)     (0 0 1)                       1:6       40.1  -0.63 -1.81
Au         (1 1 1)     (0 1 -1)                      1:9       65.6  +2.55 -0.85
Cu         (1 1 1)     (0 1 -1)                     1:12       65.9  +2.77 -0.65
KTaO3      (1 1 1)     (0 0 1)                       2:3       82.4  +0.72 -0.48
ZnO        (0 0 0 1)   (0 0 1)                       2:9       81.4  +0.09 -1.10
MgAl2O4    (1 1 1)     (0 0 1)                       2:3       84.5  +1.99 +0.78
substrates that match: 8 of 29, the first 6 shown
```

```
S13: P2_1, a b c 8.334 5.072 11.549, angles 90.0 92.9 90.0, from DFT
substrate  face        film plane  cells, film:substrate  area (Å²)  film's strains (%)
Au         (1 1 1)     (1 0 0)                       1:8       58.3  +0.49 -0.91
Al2O3      (0 1 -1 2)  (1 0 1)                       1:3       72.9  +0.90 -2.28
MgO        (1 1 1)     (1 0 0)                       1:8       60.7  +2.54 +1.10
MgAl2O4    (1 1 1)     (0 0 1)                       2:3       84.5  +2.63 -2.63
ZnO        (0 0 0 1)   (0 1 0)                      1:11       99.4  +2.56 +0.86
substrates that match: 5 of 29
```

```
S10: P1, a b c 4.917 8.475 11.868, angles 97.0 91.4 90.1, from DFT
substrate  face        film plane  cells, film:substrate  area (Å²)  film's strains (%)
Pt         (1 1 1)     (0 0 1)                       1:6       40.1  -1.64 -2.17
Au         (1 1 1)     (0 0 1)                       1:6       43.7  +2.72 +2.17
Cu         (1 1 1)     (0 0 1)                       1:8       43.9  +2.94 +2.38
KTaO3      (1 1 1)     (0 0 1)                       2:3       82.4  -0.31 -0.85
MgAl2O4    (1 1 1)     (0 0 1)                       2:3       84.5  +0.95 +0.41
ZnO        (0 0 0 1)   (0 0 1)                       2:9       81.4  -0.93 -1.47
substrates that match: 10 of 29, the first 6 shown
```

```
S7: P2_1, a b c 8.324 5.080 11.764, angles 90.0 93.3 90.0, from DFT
substrate  face        film plane  cells, film:substrate  area (Å²)  film's strains (%)
Au         (1 1 1)     (1 0 0)                       1:8       58.3  -1.07 -1.35
MgO        (1 1 1)     (1 0 0)                       1:8       60.7  +0.94 +0.66
Al2O3      (0 1 -1 2)  (1 0 -1)                      1:3       72.9  +1.66 +0.74
MgAl2O4    (1 1 1)     (0 0 1)                       2:3       84.5  +2.75 -2.78
ZnO        (0 0 0 1)   (0 1 0)                      1:11       99.4  +2.72 -0.98
substrates that match: 5 of 29
```

```
S11: P1, a b c 4.891 8.375 12.762, angles 102.6 98.9 90.0, from DFT
substrate  face        film plane  cells, film:substrate  area (Å²)  film's strains (%)
Pt         (1 1 1)     (0 0 1)                       1:6       40.1  -0.49 -1.63
Al2O3      (0 0 0 1)   (0 0 1)                       1:2       39.1  -1.78 -2.90
KTaO3      (1 1 1)     (0 0 1)                       2:3       82.4  +0.86 -0.30
ZnO        (0 0 0 1)   (0 0 1)                       2:9       81.4  +0.22 -0.92
MgAl2O4    (1 1 1)     (0 0 1)                       2:3       84.5  +2.13 +0.96
SrTiO3     (1 1 1)     (0 0 1)                       2:3       78.9  -1.29 -2.43
substrates that match: 6 of 29
```

```
S15: P1, a b c 4.917 8.501 12.168, angles 97.8 91.2 90.3, from DFT
substrate  face        film plane  cells, film:substrate  area (Å²)  film's strains (%)
Pt         (1 1 1)     (0 0 1)                       1:6       40.1  -1.81 -2.30
Au         (1 1 1)     (0 0 1)                       1:6       43.7  +2.55 +2.04
Cu         (1 1 1)     (0 0 1)                       1:8       43.9  +2.76 +2.25
MgAl2O4    (1 1 1)     (0 0 1)                       2:3       84.5  +0.77 +0.28
KTaO3      (1 1 1)     (0 0 1)                       2:3       82.4  -0.48 -0.97
ZnO        (0 0 0 1)   (0 0 1)                       2:9       81.4  -1.11 -1.59
substrates that match: 10 of 29, the first 6 shown
```

Those substrates' conventional cells, in Å, as relaxed in r²SCAN+rVV10:
```
GaP      F-43m     5.439 5.439 5.439
Si       Fd-3m     5.434 5.434 5.434
GaAs     F-43m     5.649 5.649 5.649
CdTe     F-43m     6.523 6.523 6.523
CaF2     Fm-3m     5.413 5.413 5.413
MgO      Fm-3m     4.187 4.187 4.187
Al2O3    R-3c      4.750 4.750 12.962
SrTiO3   Pm-3m     3.897 3.897 3.897
Pt       Fm-3m     3.929 3.929 3.929
Cu       Fm-3m     3.561 3.561 3.561
Au       Fm-3m     4.103 4.103 4.103
ZnO      P6_3mc    3.231 3.231 5.201
KTaO3    Pm-3m     3.982 3.982 3.982
MgAl2O4  Fd-3m     8.064 8.064 8.064
```
